# Permittivity and Born charges: Al2ZnW3O13, polymorph F2

The nominal charges in Al2ZnW3O13 are Al +3, Zn +2, W +6 and O -2.

The state of this polymorph that was run is F2-1.

## The electrons' response

A steady field polarises the electrons while the nuclei stay where they are. Density-functional perturbation theory gives that response, local fields included, here in r²SCAN in our DFT code, starting from a mesh of 3×3×2 k-points. The cell is the one that was relaxed for the vibrations, in r²SCAN+rVV10, and the axes are its Cartesian ones. The gap in this run is 3.47 eV.

It returned the following, as our script lays it out, with the sites numbered from 0 in the order O1, O2, O3, O4, O5, O6, O7, O8, O9, O10, O11, O12, O13, O14, O15, O16, O17, O18, O19, O20, O21, O22, O23, O24, O25, O26, Al1, Al2, Al3, Al4, Zn1, Zn2, W1, W2, W3, W4, W5, W6.

```
  ε∞ (high-frequency dielectric tensor):
        4.220183     0.071464    -0.037229
        0.071464     4.109076    -0.042451
       -0.037229    -0.042451     4.121771
  Born effective charges Z* (e; rows j = field, columns β = displacement):
    site 0:
         -1.125168    -0.073483     0.017861
          0.146816    -2.674307     1.458460
         -0.110734     1.181690    -1.933050
    site 1:
         -1.007558    -0.080062     0.074095
         -0.016738    -2.861877     1.337521
         -0.016791     1.151463    -1.760851
    site 2:
         -2.300758    -0.423040     1.305593
         -0.252098    -1.201165    -0.045862
          1.178652     0.186163    -1.962449
    site 3:
         -2.111165    -0.537009    -1.143484
         -0.460349    -2.353775    -1.044950
         -0.767696    -1.107304    -2.553679
    site 4:
         -2.361341    -0.769696    -1.113411
         -0.661121    -2.399492    -1.004329
         -0.882414    -1.115817    -2.359339
    site 5:
         -2.212747    -0.470911     1.367738
         -0.302656    -1.300486    -0.050086
          1.205634     0.325023    -2.193134
    site 6:
         -3.364182    -0.673524     0.272790
         -0.409691    -1.676158    -0.703338
          0.312493    -0.557083    -1.846860
    site 7:
         -2.487242     0.834896     0.508906
          0.718011    -2.178396     0.244142
          0.663451     0.205606    -2.068136
    site 8:
         -1.702382    -0.635720    -0.733460
         -0.548923    -3.241342    -0.386301
         -0.529625    -0.402572    -1.678354
    site 9:
         -1.857641    -0.665679    -0.902644
         -0.442886    -2.989422    -0.395074
         -0.651780    -0.393146    -2.016273
    site 10:
         -2.443282     0.720611     0.293716
          0.782662    -2.775078     0.779046
          0.208333     0.563792    -1.643769
    site 11:
         -3.093833    -0.467568     0.482505
         -0.168680    -1.534373    -0.584534
          0.601713    -0.368953    -1.994811
    site 12:
         -2.913555     0.223413     1.356382
          0.320450    -1.449523    -0.104876
          1.200920    -0.371778    -2.373618
    site 13:
         -1.620897     0.964052    -0.701593
          0.839452    -2.432099     0.944188
         -0.703994     1.163330    -1.969251
    site 14:
         -2.250717    -0.392190    -0.864710
         -0.635276    -2.361393    -1.209696
         -0.853351    -0.875796    -2.498673
    site 15:
         -2.234863    -0.511182    -0.896249
         -0.699310    -2.592724    -1.286156
         -0.908567    -0.940168    -2.442951
    site 16:
         -1.569738     0.813656    -0.799271
          0.596872    -2.443061     1.083805
         -0.507819     1.111311    -2.039910
    site 17:
         -3.041727     0.286432     1.418666
          0.279877    -1.342397    -0.147642
          1.362982    -0.451582    -2.333015
    site 18:
         -1.487245    -0.132808    -0.941960
         -0.289664    -1.015904    -0.317264
         -0.821959    -0.286819    -2.114637
    site 19:
         -1.202210     0.730662    -0.563676
          0.858620    -2.717217     1.600065
         -0.627467     1.130939    -2.058922
    site 20:
         -1.346596     0.307794    -0.072408
          0.295466    -2.484731     1.672494
         -0.212467     1.300214    -2.405343
    site 21:
         -1.609674    -0.410985    -0.945219
         -0.700340    -1.793038    -1.009023
         -0.926743    -0.672914    -2.756002
    site 22:
         -2.425880     0.344884     1.421539
         -0.094658    -1.375647    -0.261664
          0.943683    -0.216631    -3.085590
    site 23:
         -2.784134     0.165023     1.609824
         -0.039317    -1.032052    -0.183329
          1.229398    -0.260149    -2.532272
    site 24:
         -2.467149    -0.437132    -0.013758
         -0.421639    -2.782918    -0.010044
          0.063600    -0.025285    -1.109309
    site 25:
         -3.312324    -0.068242     0.032731
          0.001991    -1.742739    -0.029699
          0.114293     0.015281    -1.095870
    site 26:
          3.198822     0.297638     0.881498
          0.913253     4.674271    -0.320725
          0.082542    -0.042471     4.287904
    site 27:
          3.801622    -0.747994    -0.098506
         -0.283341     3.276672     0.170633
          0.248723    -0.140086     4.945106
    site 28:
          4.265710     0.352182    -0.417445
         -0.371066     3.448671     0.029380
         -0.106489    -0.194122     4.377508
    site 29:
          4.275665     0.298355    -0.459023
         -0.403745     3.350037     0.051739
         -0.018108    -0.061219     4.330009
    site 30:
          2.748738    -0.429765     0.159445
         -0.309382     2.264561     0.131622
          0.201826    -0.275676     3.315985
    site 31:
          1.631115     0.485476    -0.555359
          0.432521     2.556333    -0.375665
         -0.467452    -0.036520     2.920478
    site 32:
          6.610697    -0.617659     0.504589
         -0.103500     5.439936    -0.034013
          0.347221    -0.131621     5.382456
    site 33:
          6.501599    -0.273867     1.145656
          0.051414     5.998774    -0.197712
          0.436203    -0.006257     5.287461
    site 34:
          5.648622    -0.106532    -0.064554
          0.189905     6.475428     0.827755
         -0.209812     0.686976     4.987543
    site 35:
          6.100227     0.754617    -0.443266
         -0.091288     4.919792    -0.982459
         -0.482307    -0.290236     4.846885
    site 36:
          6.196979     0.679295    -0.814668
          0.820063     5.635417    -0.007498
         -0.603173    -0.046265     4.959233
    site 37:
          5.354213     0.666059    -0.308869
          0.458297     6.711422     0.361088
          0.007080     0.248682     5.185502
  Z* charge neutrality: 0.02965571 e pre-enforcement
  ε∞ is read to err by 0.019603, Z* by 0.035540 e
```

This build chooses its own k-points for the field. Its relative estimates, times the values, put the error of ε∞ at 0.0196 and that of the charges at 0.0355 e.

The principal values of the electronic permittivity ε∞ are 4.063, 4.114 and 4.273, with a mean of 4.150. Their square roots, 2.016, 2.028 and 2.067, are the refractive indices well below the gap and above the vibrations.

## Born charges

A Born charge Z*(αβ) is the dipole along α that appears for each Å that the atom moves along β, which is also the force along β in a field along α. The charges have to sum to zero over the cell. Our DFT code's raw ones missed that by 0.03 e, which it took off itself. The printed tensors come to the following in e, for one atom of each site:

| Site | Atoms | Mean | Principal values of the symmetric part |
| --- | --- | --- | --- |
| O1 | 1 | -1.911 | -3.68 -1.13 -0.93 |
| O2 | 1 | -1.877 | -3.67 -1.01 -0.95 |
| O3 | 1 | -1.821 | -3.43 -1.24 -0.80 |
| O4 | 1 | -2.340 | -4.09 -1.73 -1.20 |
| O5 | 1 | -2.373 | -4.23 -1.67 -1.23 |
| O6 | 1 | -1.902 | -3.55 -1.31 -0.84 |
| O7 | 1 | -2.296 | -3.53 -2.38 -0.97 |
| O8 | 1 | -2.245 | -3.22 -2.33 -1.18 |
| O9 | 1 | -2.207 | -3.62 -1.95 -1.05 |
| O10 | 1 | -2.288 | -3.54 -2.18 -1.14 |
| O11 | 1 | -2.287 | -3.46 -2.32 -1.08 |
| O12 | 1 | -2.208 | -3.32 -2.22 -1.08 |
| O13 | 1 | -2.246 | -4.00 -1.40 -1.33 |
| O14 | 1 | -2.007 | -3.86 -1.12 -1.04 |
| O15 | 1 | -2.370 | -4.02 -1.79 -1.30 |
| O16 | 1 | -2.424 | -4.21 -1.79 -1.28 |
| O17 | 1 | -2.018 | -3.78 -1.19 -1.09 |
| O18 | 1 | -2.239 | -4.18 -1.33 -1.20 |
| O19 | 1 | -1.539 | -2.81 -0.94 -0.86 |
| O20 | 1 | -1.993 | -4.13 -0.99 -0.86 |
| O21 | 1 | -2.079 | -3.97 -1.34 -0.93 |
| O22 | 1 | -2.053 | -3.79 -1.31 -1.07 |
| O23 | 1 | -2.296 | -4.01 -1.54 -1.34 |
| O24 | 1 | -2.116 | -4.10 -1.29 -0.96 |
| O25 | 1 | -2.120 | -3.08 -2.17 -1.11 |
| O26 | 1 | -2.050 | -3.32 -1.74 -1.09 |
| Al1 | 1 | 4.054 | 2.80 4.47 4.89 |
| Al2 | 1 | 4.008 | 2.96 4.11 4.95 |
| Al3 | 1 | 4.031 | 3.44 4.06 4.59 |
| Al4 | 1 | 3.985 | 3.35 4.07 4.54 |
| Zn1 | 1 | 2.776 | 2.06 2.87 3.40 |
| Zn2 | 1 | 2.369 | 1.34 2.49 3.28 |
| W1 | 1 | 5.811 | 5.24 5.35 6.84 |
| W2 | 1 | 5.929 | 4.90 5.98 6.91 |
| W3 | 1 | 5.704 | 4.65 5.67 6.79 |
| W4 | 1 | 5.289 | 4.24 5.18 6.44 |
| W5 | 1 | 5.597 | 4.54 5.34 6.91 |
| W6 | 1 | 5.750 | 4.91 5.40 6.95 |

The mean Born charges are -2.13 on O (nominally -2), +4.02 on Al (nominally +3), +2.57 on Zn (nominally +2) and +5.68 on W (nominally +6). A Born charge differs from the ion's own charge because electrons shift along the bonds as their lengths change. The nominal charges are only those assumed for the formula, and needn't be the ions' own.

## The lattice's part

In a slow field the ions move too, along the modes that were calculated for the vibrations at Γ. A mode with the mass-weighted eigenvector e has the dipole p(α) = Σ Z*(αβ) e(β)/√m, summed over the atoms, and adds 4π(e²/4πε₀) p(α) p(β)/(V ω²) to the permittivity, where e²/4πε₀ = 14.400 eV Å.

For the mode that adds most, at 223 cm⁻¹ (A), |p|² is 0.80631 e²/amu, ω² is 0.18334 eV/Å²/amu and V is 432.97 Å³. So it adds 4π × 14.400 × 0.80631/(432.97 × 0.18334) = 1.838 to the trace, or 0.613 to the mean. All the real modes that carry a dipole follow.

| cm⁻¹ | Symmetry | Dipole p (e/√amu) | Δε xx | yy | zz | yz | xz | xy | Mean |
| --- | --- | --- | --- | --- | --- | --- | --- | --- | --- |
| 64.2 | A | -0.1919 -0.0122 0.0407 | 1.015 | 0.004 | 0.046 | -0.014 | -0.215 | 0.064 | 0.355 |
| 72.7 | A | -0.0564 0.0332 -0.0322 | 0.068 | 0.024 | 0.022 | -0.023 | 0.039 | -0.040 | 0.038 |
| 88.4 | A | -0.1160 -0.1475 0.0717 | 0.196 | 0.317 | 0.075 | -0.154 | -0.121 | 0.249 | 0.196 |
| 99.5 | A | -0.0755 -0.1944 -0.0693 | 0.065 | 0.434 | 0.055 | 0.155 | 0.060 | 0.168 | 0.185 |
| 106.2 | A | 0.1868 0.1741 0.0782 | 0.352 | 0.305 | 0.062 | 0.137 | 0.147 | 0.328 | 0.240 |
| 111.9 | A | 0.0243 -0.0843 -0.0121 | 0.005 | 0.065 | 0.001 | 0.009 | -0.003 | -0.019 | 0.024 |
| 115.2 | A | -0.0650 0.0199 -0.0244 | 0.036 | 0.003 | 0.005 | -0.004 | 0.014 | -0.011 | 0.015 |
| 125.1 | A | -0.0471 0.0944 0.0935 | 0.016 | 0.065 | 0.064 | 0.064 | -0.032 | -0.032 | 0.048 |
| 127.3 | A | -0.0082 0.0793 0.0968 | 0.000 | 0.044 | 0.066 | 0.054 | -0.006 | -0.005 | 0.037 |
| 131.1 | A | 0.0201 0.0436 0.0499 | 0.003 | 0.013 | 0.016 | 0.014 | 0.007 | 0.006 | 0.011 |
| 141.0 | A | 0.1104 -0.0281 -0.2094 | 0.070 | 0.005 | 0.251 | 0.034 | -0.132 | -0.018 | 0.108 |
| 144.7 | A | 0.0856 -0.1742 -0.0943 | 0.040 | 0.165 | 0.048 | 0.089 | -0.044 | -0.081 | 0.084 |
| 159.2 | A | 0.0615 -0.1710 -0.0074 | 0.017 | 0.131 | 0.000 | 0.006 | -0.002 | -0.047 | 0.049 |
| 167.2 | A | -0.1542 0.0033 0.1477 | 0.097 | 0.000 | 0.089 | 0.002 | -0.092 | -0.002 | 0.062 |
| 176.6 | A | -0.0282 0.1718 0.0815 | 0.003 | 0.108 | 0.024 | 0.051 | -0.008 | -0.018 | 0.045 |
| 177.2 | A | -0.0675 0.0091 0.0296 | 0.016 | 0.000 | 0.003 | 0.001 | -0.007 | -0.002 | 0.007 |
| 179.9 | A | 0.3351 0.0036 -0.0753 | 0.394 | 0.000 | 0.020 | -0.001 | -0.089 | 0.004 | 0.138 |
| 193.6 | A | -0.2053 -0.2201 0.1414 | 0.128 | 0.147 | 0.061 | -0.094 | -0.088 | 0.137 | 0.112 |
| 195.0 | A | 0.0386 -0.0733 0.1022 | 0.004 | 0.016 | 0.031 | -0.022 | 0.012 | -0.008 | 0.017 |
| 195.6 | A | -0.0440 -0.2274 -0.2551 | 0.006 | 0.154 | 0.193 | 0.172 | 0.033 | 0.030 | 0.118 |
| 209.2 | A | -0.1750 -0.0406 0.1414 | 0.080 | 0.004 | 0.052 | -0.015 | -0.064 | 0.018 | 0.045 |
| 210.9 | A | 0.4603 0.5711 0.3114 | 0.541 | 0.833 | 0.248 | 0.454 | 0.366 | 0.672 | 0.541 |
| 221.9 | A | -0.3770 0.3134 0.2659 | 0.328 | 0.227 | 0.163 | 0.192 | -0.231 | -0.273 | 0.239 |
| 223.3 | A | 0.5984 0.4787 -0.4680 | 0.816 | 0.522 | 0.499 | -0.511 | -0.638 | 0.653 | 0.613 |
| 227.3 | A | 0.1611 -0.0498 -0.1758 | 0.057 | 0.005 | 0.068 | 0.019 | -0.062 | -0.018 | 0.044 |
| 231.2 | A | 0.1439 0.0146 -0.0258 | 0.044 | 0.000 | 0.001 | -0.001 | -0.008 | 0.004 | 0.015 |
| 238.1 | A | 0.0883 0.3426 0.3941 | 0.016 | 0.235 | 0.311 | 0.271 | 0.070 | 0.061 | 0.187 |
| 245.4 | A | -0.4947 -0.2486 -0.0176 | 0.462 | 0.117 | 0.001 | 0.008 | 0.016 | 0.232 | 0.193 |
| 248.8 | A | 0.3844 0.2369 -0.0687 | 0.271 | 0.103 | 0.009 | -0.030 | -0.048 | 0.167 | 0.128 |
| 252.5 | A | -0.0303 0.4127 0.1503 | 0.002 | 0.304 | 0.040 | 0.111 | -0.008 | -0.022 | 0.115 |
| 261.4 | A | 0.1139 0.1992 0.2451 | 0.022 | 0.066 | 0.100 | 0.081 | 0.046 | 0.038 | 0.063 |
| 263.0 | A | 0.7626 0.2556 0.1547 | 0.956 | 0.107 | 0.039 | 0.065 | 0.194 | 0.320 | 0.367 |
| 267.1 | A | 0.3091 -0.2093 -0.0283 | 0.152 | 0.070 | 0.001 | 0.009 | -0.014 | -0.103 | 0.074 |
| 269.6 | A | 0.0795 0.0190 0.1087 | 0.010 | 0.001 | 0.018 | 0.003 | 0.014 | 0.002 | 0.010 |
| 275.7 | A | 0.5573 -0.0715 -0.1278 | 0.464 | 0.008 | 0.024 | 0.014 | -0.106 | -0.060 | 0.165 |
| 283.5 | A | -0.3784 0.2388 0.2370 | 0.202 | 0.081 | 0.079 | 0.080 | -0.127 | -0.128 | 0.121 |
| 285.1 | A | -0.1746 0.2441 0.4680 | 0.043 | 0.083 | 0.306 | 0.160 | -0.114 | -0.060 | 0.144 |
| 290.0 | A | 0.2333 0.2427 0.1227 | 0.074 | 0.080 | 0.020 | 0.040 | 0.039 | 0.077 | 0.058 |
| 298.3 | A | 0.0378 0.0016 0.1215 | 0.002 | 0.000 | 0.019 | 0.000 | 0.006 | 0.000 | 0.007 |
| 303.8 | A | 0.0683 0.1861 0.1014 | 0.006 | 0.043 | 0.013 | 0.023 | 0.009 | 0.016 | 0.020 |
| 306.6 | A | 0.4756 0.1907 -0.2655 | 0.273 | 0.044 | 0.085 | -0.061 | -0.153 | 0.110 | 0.134 |
| 308.5 | A | 0.2305 -0.4729 -0.2695 | 0.063 | 0.267 | 0.087 | 0.152 | -0.074 | -0.130 | 0.139 |
| 320.1 | A | -0.1371 0.3601 0.5383 | 0.021 | 0.144 | 0.321 | 0.215 | -0.082 | -0.055 | 0.162 |
| 327.0 | A | 0.5146 0.2464 -0.0393 | 0.281 | 0.065 | 0.002 | -0.010 | -0.022 | 0.135 | 0.116 |
| 330.9 | A | -0.1231 0.4049 -0.1905 | 0.016 | 0.170 | 0.038 | -0.080 | 0.024 | -0.052 | 0.075 |
| 338.1 | A | -0.2523 0.1203 -0.2648 | 0.063 | 0.014 | 0.070 | -0.032 | 0.066 | -0.030 | 0.049 |
| 343.2 | A | -0.1011 -0.4039 0.1929 | 0.010 | 0.157 | 0.036 | -0.075 | -0.019 | 0.039 | 0.068 |
| 345.6 | A | -0.0485 0.1898 -0.0243 | 0.002 | 0.034 | 0.001 | -0.004 | 0.001 | -0.009 | 0.012 |
| 350.4 | A | 0.6798 -0.4458 0.5350 | 0.428 | 0.184 | 0.265 | -0.221 | 0.337 | -0.281 | 0.292 |
| 357.2 | A | -0.1553 -0.2020 0.2441 | 0.021 | 0.036 | 0.053 | -0.044 | -0.034 | 0.028 | 0.037 |
| 367.0 | A | 0.1572 -0.1022 -0.3642 | 0.021 | 0.009 | 0.112 | 0.031 | -0.048 | -0.014 | 0.047 |
| 374.3 | A | -0.4952 0.4000 -0.8882 | 0.199 | 0.130 | 0.640 | -0.288 | 0.357 | -0.161 | 0.323 |
| 378.8 | A | 0.1063 -0.3505 -0.5272 | 0.009 | 0.097 | 0.220 | 0.146 | -0.044 | -0.030 | 0.109 |
| 383.3 | A | -0.3999 -0.0292 0.0434 | 0.124 | 0.001 | 0.001 | -0.001 | -0.013 | 0.009 | 0.042 |
| 386.1 | A | -0.2327 0.2218 0.1652 | 0.041 | 0.038 | 0.021 | 0.028 | -0.029 | -0.039 | 0.033 |
| 390.2 | A | 0.0691 0.6775 -0.6081 | 0.004 | 0.343 | 0.276 | -0.307 | -0.031 | 0.035 | 0.207 |
| 396.6 | A | 0.0068 0.2984 0.4297 | 0.000 | 0.064 | 0.133 | 0.093 | 0.002 | 0.001 | 0.066 |
| 398.7 | A | 0.2015 0.6430 -0.2470 | 0.029 | 0.295 | 0.044 | -0.114 | -0.036 | 0.093 | 0.123 |
| 401.9 | A | 0.2773 -0.3840 0.0680 | 0.054 | 0.104 | 0.003 | -0.018 | 0.013 | -0.075 | 0.054 |
| 414.7 | A | -1.0260 -0.1516 -0.3215 | 0.696 | 0.015 | 0.068 | 0.032 | 0.218 | 0.103 | 0.260 |
| 418.7 | A | -0.4960 0.7930 -0.0073 | 0.159 | 0.408 | 0.000 | -0.004 | 0.002 | -0.255 | 0.189 |
| 428.9 | A | 0.7885 0.4836 0.5946 | 0.384 | 0.144 | 0.218 | 0.178 | 0.290 | 0.236 | 0.249 |
| 434.4 | A | 0.3933 -0.1650 -0.1317 | 0.093 | 0.016 | 0.010 | 0.013 | -0.031 | -0.039 | 0.040 |
| 439.8 | A | 0.3186 -0.1752 -0.3029 | 0.060 | 0.018 | 0.054 | 0.031 | -0.057 | -0.033 | 0.044 |
| 445.9 | A | -0.8076 -0.3211 0.5170 | 0.373 | 0.059 | 0.153 | -0.095 | -0.239 | 0.148 | 0.195 |
| 450.1 | A | 0.3387 0.1180 0.2112 | 0.064 | 0.008 | 0.025 | 0.014 | 0.040 | 0.022 | 0.032 |
| 451.5 | A | 0.2441 0.4053 -0.3787 | 0.033 | 0.092 | 0.080 | -0.086 | -0.052 | 0.055 | 0.068 |
| 459.5 | A | 0.2063 0.0008 0.4359 | 0.023 | 0.000 | 0.102 | 0.000 | 0.048 | 0.000 | 0.042 |
| 467.8 | A | -0.1996 0.0292 -0.1332 | 0.021 | 0.000 | 0.009 | -0.002 | 0.014 | -0.003 | 0.010 |
| 476.7 | A | 0.1237 -0.2796 -0.2948 | 0.008 | 0.039 | 0.043 | 0.041 | -0.018 | -0.017 | 0.030 |
| 481.4 | A | 0.2996 -0.2341 0.0384 | 0.044 | 0.027 | 0.001 | -0.004 | 0.006 | -0.034 | 0.024 |
| 492.3 | A | -0.6062 -0.3315 -0.4348 | 0.172 | 0.052 | 0.089 | 0.068 | 0.124 | 0.094 | 0.104 |
| 495.4 | A | 0.1801 0.2130 -0.2429 | 0.015 | 0.021 | 0.027 | -0.024 | -0.020 | 0.018 | 0.021 |
| 501.8 | A | -0.5739 -0.4902 -0.1536 | 0.149 | 0.108 | 0.011 | 0.034 | 0.040 | 0.127 | 0.089 |
| 503.2 | A | 0.0357 -0.8710 -0.1650 | 0.001 | 0.340 | 0.012 | 0.065 | -0.003 | -0.014 | 0.118 |
| 515.1 | A | 0.2755 0.3579 -0.2174 | 0.033 | 0.055 | 0.020 | -0.033 | -0.026 | 0.042 | 0.036 |
| 521.3 | A | -0.4622 0.1845 0.3793 | 0.089 | 0.014 | 0.060 | 0.029 | -0.073 | -0.036 | 0.055 |
| 528.2 | A | 0.3769 -0.3057 -0.2639 | 0.058 | 0.038 | 0.028 | 0.033 | -0.041 | -0.047 | 0.041 |
| 532.5 | A | -0.3211 0.0515 0.2214 | 0.041 | 0.001 | 0.020 | 0.005 | -0.028 | -0.007 | 0.021 |
| 534.4 | A | 0.0850 -0.1343 0.0366 | 0.003 | 0.007 | 0.001 | -0.002 | 0.001 | -0.005 | 0.004 |
| 537.9 | A | -0.0459 0.3194 0.2095 | 0.001 | 0.040 | 0.017 | 0.026 | -0.004 | -0.006 | 0.019 |
| 547.6 | A | -0.6841 0.1799 -0.1288 | 0.177 | 0.012 | 0.006 | -0.009 | 0.033 | -0.047 | 0.065 |
| 561.6 | A | -0.1885 0.3944 -0.5169 | 0.013 | 0.056 | 0.096 | -0.073 | 0.035 | -0.027 | 0.055 |
| 570.4 | A | 0.4571 -0.6145 -0.0095 | 0.073 | 0.132 | 0.000 | 0.002 | -0.002 | -0.098 | 0.068 |
| 579.7 | A | -0.3399 -0.3399 -0.1162 | 0.039 | 0.039 | 0.005 | 0.013 | 0.013 | 0.039 | 0.028 |
| 589.1 | A | 0.5694 0.4976 0.1627 | 0.106 | 0.081 | 0.009 | 0.027 | 0.030 | 0.093 | 0.065 |
| 607.2 | A | 0.5563 -0.3230 -0.7125 | 0.095 | 0.032 | 0.156 | 0.071 | -0.122 | -0.055 | 0.095 |
| 619.5 | A | 0.6546 -0.7062 -1.4200 | 0.127 | 0.148 | 0.597 | 0.297 | -0.275 | -0.137 | 0.291 |
| 636.1 | A | -0.9269 -0.7322 -0.8969 | 0.241 | 0.151 | 0.226 | 0.184 | 0.233 | 0.191 | 0.206 |
| 653.5 | A | 0.0661 -0.0173 -0.3077 | 0.001 | 0.000 | 0.025 | 0.001 | -0.005 | 0.000 | 0.009 |
| 677.8 | A | -0.2021 -0.5940 0.1225 | 0.010 | 0.087 | 0.004 | -0.018 | -0.006 | 0.030 | 0.034 |
| 696.8 | A | -0.3378 0.4696 0.0669 | 0.027 | 0.052 | 0.001 | 0.007 | -0.005 | -0.037 | 0.026 |
| 702.2 | A | 0.0351 -0.0440 -0.0394 | 0.000 | 0.000 | 0.000 | 0.000 | 0.000 | 0.000 | 0.000 |
| 713.2 | A | -0.2419 0.1034 -0.2492 | 0.013 | 0.002 | 0.014 | -0.006 | 0.013 | -0.006 | 0.010 |
| 725.9 | A | -0.1715 -0.1094 0.0291 | 0.006 | 0.003 | 0.000 | -0.001 | -0.001 | 0.004 | 0.003 |
| 738.9 | A | -0.3233 -0.2779 0.3648 | 0.022 | 0.016 | 0.028 | -0.021 | -0.025 | 0.019 | 0.022 |
| 750.2 | A | 0.0817 -0.2185 0.1052 | 0.001 | 0.010 | 0.002 | -0.005 | 0.002 | -0.004 | 0.004 |
| 757.1 | A | 0.3352 0.2522 0.2790 | 0.022 | 0.013 | 0.015 | 0.014 | 0.019 | 0.017 | 0.017 |
| 793.8 | A | -0.2820 -0.9413 0.7025 | 0.014 | 0.160 | 0.089 | -0.119 | -0.036 | 0.048 | 0.088 |
| 804.2 | A | 0.3033 -0.7079 -0.1274 | 0.016 | 0.088 | 0.003 | 0.016 | -0.007 | -0.038 | 0.036 |
| 834.9 | A | 0.3980 -0.2270 0.6604 | 0.026 | 0.008 | 0.071 | -0.024 | 0.043 | -0.015 | 0.035 |
| 846.0 | A | -0.4618 -0.2111 0.4661 | 0.034 | 0.007 | 0.034 | -0.016 | -0.034 | 0.015 | 0.025 |
| 873.9 | A | -0.1005 0.8031 -1.2995 | 0.002 | 0.096 | 0.251 | -0.155 | 0.019 | -0.012 | 0.116 |
| 893.7 | A | -0.2970 -0.0271 -0.4634 | 0.013 | 0.000 | 0.031 | 0.002 | 0.020 | 0.001 | 0.014 |
| 919.5 | A | 0.1057 0.1773 0.1519 | 0.002 | 0.004 | 0.003 | 0.004 | 0.002 | 0.003 | 0.003 |
| 931.0 | A | -0.0620 -0.5102 0.4552 | 0.001 | 0.034 | 0.027 | -0.030 | -0.004 | 0.004 | 0.021 |
| 947.8 | A | 0.4493 -0.4549 0.0567 | 0.026 | 0.026 | 0.000 | -0.003 | 0.003 | -0.026 | 0.017 |
| 955.7 | A | -0.0270 -0.2250 -0.1327 | 0.000 | 0.006 | 0.002 | 0.004 | 0.000 | 0.001 | 0.003 |
| 968.0 | A | 0.4288 -0.5415 0.2344 | 0.022 | 0.036 | 0.007 | -0.015 | 0.012 | -0.028 | 0.022 |
| 974.3 | A | -0.8075 -0.0136 0.4053 | 0.078 | 0.000 | 0.020 | -0.001 | -0.039 | 0.001 | 0.033 |
| 981.8 | A | -0.0297 -0.0312 0.0606 | 0.000 | 0.000 | 0.000 | 0.000 | 0.000 | 0.000 | 0.000 |

With ε∞, the static permittivity is:

```
16.685   2.234  -0.903
 2.234  13.995   1.282
-0.903   1.282  12.448
```

Its principal values are 11.02, 14.15 and 17.95, with a mean of 14.38, of which the lattice gives 71%. It is the value at fixed cell shape, harmonic and at 0 K.

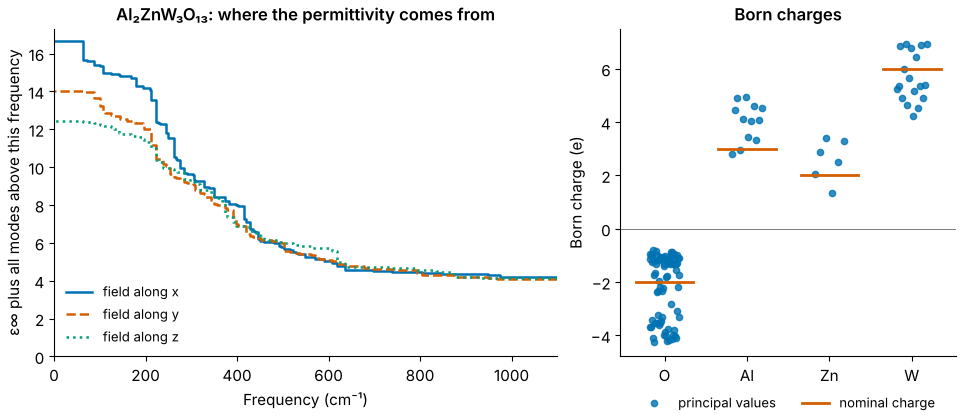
Left: the diagonal entries of the permittivity of polymorph F2 of Al2ZnW3O13, as ε∞ plus what each real polar mode adds, summed from the highest mode down, so that they reach the static values at zero frequency. Right: the three principal values of the Born charge of each site, by element.

## Longitudinal modes

A long longitudinal wave of polarisation carries its own field, which stiffens it. For a wave along the unit vector q, the dynamical matrix gains 4π(e²/4πε₀) (q·p)(q·p)′/(V q·ε∞·q) between any two polar modes. The table has the polar modes' frequencies in cm⁻¹, in order, without that field and for waves along each axis. A row needn't be one mode throughout, since the field mixes them.

| No field | q along x | q along y | q along z |
| --- | --- | --- | --- |
| 64.2 | 66.1 | 64.2 | 64.3 |
| 72.7 | 72.9 | 72.8 | 72.8 |
| 88.4 | 88.9 | 89.2 | 88.6 |
| 99.5 | 99.7 | 100.8 | 99.7 |
| 106.2 | 107.3 | 107.5 | 106.4 |
| 111.9 | 111.9 | 112.2 | 111.9 |
| 115.2 | 115.4 | 115.3 | 115.3 |
| 125.1 | 125.1 | 125.3 | 125.3 |
| 127.3 | 127.3 | 127.5 | 127.6 |
| 131.1 | 131.1 | 131.1 | 131.2 |
| 141.0 | 141.2 | 141.0 | 142.1 |
| 144.7 | 144.9 | 145.5 | 145.1 |
| 159.2 | 159.3 | 159.9 | 159.2 |
| 167.2 | 167.6 | 167.2 | 167.7 |
| 176.6 | 176.6 | 177.1 | 176.7 |
| 177.2 | 177.3 | 177.2 | 177.3 |
| 179.9 | 181.5 | 179.9 | 180.0 |
| 193.6 | 194.1 | 194.1 | 193.8 |
| 195.0 | 195.0 | 195.0 | 195.0 |
| 195.6 | 195.7 | 196.6 | 196.9 |
| 209.2 | 209.3 | 209.2 | 209.3 |
| 210.9 | 212.9 | 214.6 | 212.4 |
| 221.9 | 222.3 | 222.3 | 222.2 |
| 223.3 | 226.8 | 227.2 | 226.3 |
| 227.3 | 229.3 | 229.1 | 229.3 |
| 231.2 | 231.9 | 231.2 | 231.2 |
| 238.1 | 238.2 | 240.2 | 242.0 |
| 245.4 | 247.0 | 246.3 | 245.5 |
| 248.8 | 251.3 | 249.6 | 248.9 |
| 252.5 | 252.5 | 256.4 | 253.0 |
| 261.4 | 261.4 | 261.8 | 262.1 |
| 263.0 | 266.2 | 264.9 | 263.7 |
| 267.1 | 269.5 | 269.0 | 267.1 |
| 269.6 | 270.8 | 269.7 | 269.9 |
| 275.7 | 280.5 | 275.9 | 276.0 |
| 283.5 | 284.8 | 284.0 | 283.7 |
| 285.1 | 288.3 | 286.4 | 288.5 |
| 290.0 | 293.8 | 291.3 | 290.7 |
| 298.3 | 298.3 | 298.3 | 298.5 |
| 303.8 | 303.8 | 304.1 | 303.9 |
| 306.6 | 308.0 | 306.8 | 307.2 |
| 308.5 | 312.6 | 312.0 | 309.7 |
| 320.1 | 320.3 | 321.9 | 324.0 |
| 327.0 | 330.3 | 327.7 | 327.1 |
| 330.9 | 332.1 | 333.6 | 331.5 |
| 338.1 | 339.1 | 338.3 | 338.9 |
| 343.2 | 343.3 | 344.6 | 343.5 |
| 345.6 | 345.6 | 346.4 | 345.6 |
| 350.4 | 356.1 | 354.0 | 353.1 |
| 357.2 | 359.0 | 358.4 | 358.0 |
| 367.0 | 367.3 | 367.1 | 367.7 |
| 374.3 | 377.0 | 375.6 | 377.4 |
| 378.8 | 379.1 | 380.1 | 383.2 |
| 383.3 | 384.9 | 383.3 | 384.4 |
| 386.1 | 387.6 | 386.3 | 386.6 |
| 390.2 | 390.3 | 393.3 | 394.5 |
| 396.6 | 396.6 | 397.0 | 398.3 |
| 398.7 | 399.0 | 401.1 | 401.8 |
| 401.9 | 402.5 | 408.2 | 408.2 |
| 414.7 | 417.7 | 414.9 | 417.6 |
| 418.7 | 423.3 | 425.9 | 418.7 |
| 428.9 | 433.1 | 433.9 | 433.6 |
| 434.4 | 437.8 | 438.4 | 435.5 |
| 439.8 | 441.3 | 441.8 | 441.2 |
| 445.9 | 449.5 | 448.1 | 448.7 |
| 450.1 | 451.2 | 450.2 | 450.5 |
| 451.5 | 459.0 | 459.5 | 456.0 |
| 459.5 | 466.8 | 460.8 | 466.9 |
| 467.8 | 473.8 | 467.8 | 470.7 |
| 476.7 | 477.3 | 477.9 | 480.2 |
| 481.4 | 483.7 | 482.4 | 481.5 |
| 492.3 | 495.0 | 493.2 | 494.5 |
| 495.4 | 497.7 | 495.8 | 499.1 |
| 501.8 | 503.2 | 502.2 | 502.4 |
| 503.2 | 511.2 | 513.3 | 505.2 |
| 515.1 | 516.9 | 520.5 | 516.0 |
| 521.3 | 525.2 | 525.1 | 524.1 |
| 528.2 | 530.9 | 532.1 | 529.9 |
| 532.5 | 534.3 | 532.9 | 534.0 |
| 534.4 | 537.6 | 535.2 | 534.6 |
| 537.9 | 538.4 | 543.3 | 539.3 |
| 547.6 | 559.2 | 549.1 | 547.9 |
| 561.6 | 563.6 | 563.6 | 565.8 |
| 570.4 | 575.3 | 576.3 | 570.4 |
| 579.7 | 582.5 | 583.1 | 579.9 |
| 589.1 | 597.3 | 597.2 | 589.3 |
| 607.2 | 612.2 | 609.1 | 609.3 |
| 619.5 | 626.7 | 627.4 | 631.3 |
| 636.1 | 653.4 | 653.5 | 652.4 |
| 653.5 | 675.8 | 658.4 | 677.2 |
| 677.8 | 689.4 | 687.9 | 694.9 |
| 696.8 | 702.1 | 702.1 | 698.5 |
| 702.2 | 708.1 | 709.4 | 702.4 |
| 713.2 | 720.5 | 714.5 | 716.8 |
| 725.9 | 728.9 | 726.4 | 726.0 |
| 738.9 | 745.6 | 740.9 | 742.9 |
| 750.2 | 750.7 | 751.3 | 750.6 |
| 757.1 | 766.2 | 758.7 | 759.4 |
| 793.8 | 796.3 | 799.9 | 801.8 |
| 804.2 | 808.4 | 827.5 | 805.2 |
| 834.9 | 838.2 | 838.0 | 839.4 |
| 846.0 | 856.1 | 847.9 | 849.6 |
| 873.9 | 874.3 | 893.5 | 891.0 |
| 893.7 | 896.4 | 895.0 | 917.1 |
| 919.5 | 919.7 | 920.1 | 922.5 |
| 931.0 | 931.1 | 936.9 | 946.9 |
| 947.8 | 950.8 | 952.6 | 949.6 |
| 955.7 | 955.7 | 958.1 | 957.3 |
| 968.0 | 969.2 | 974.3 | 969.4 |
| 974.3 | 981.7 | 981.6 | 981.5 |
| 981.8 | 998.5 | 986.1 | 989.8 |

The Lyddane–Sachs–Teller relation checks the bookkeeping: the product of the squared frequencies with the field, over that without it, has to equal ε(0)/ε∞ along q. Along x the product is 3.954, and 16.685/4.220 = 3.954. Along y the product is 3.406, and 13.995/4.109 = 3.406. Along z the product is 3.020, and 12.448/4.122 = 3.020.

Over all directions the highest polar vibration reaches 1003 cm⁻¹, against 982 without the field.

## Error bars

The response was calculated again on the same structure in HSE06, from a mesh of 3×3×2, to see how much rests on the functional. That run printed:

```
  ε∞ (high-frequency dielectric tensor):
        3.968352     0.056253    -0.033358
        0.056253     3.881143    -0.049403
       -0.033358    -0.049403     3.894942
  Born effective charges Z* (e; rows j = field, columns β = displacement):
    site 0:
        -1.14137   -0.03499    0.00039
         0.15673   -2.69117    1.45957
        -0.10636    1.22150   -1.96403
    site 1:
        -1.02202   -0.04713    0.05881
        -0.00350   -2.90007    1.36465
        -0.01060    1.16818   -1.77364
    site 2:
        -2.34814   -0.43469    1.33618
        -0.28034   -1.21501    0.00393
         1.20608    0.20429   -1.99280
    site 3:
        -2.10317   -0.51780   -1.12262
        -0.46006   -2.39315   -1.07877
        -0.76272   -1.10799   -2.55755
    site 4:
        -2.35925   -0.77313   -1.11238
        -0.67057   -2.44010   -1.03465
        -0.86701   -1.10423   -2.34700
    site 5:
        -2.24855   -0.48512    1.39290
        -0.33073   -1.31524    0.00364
         1.23615    0.34087   -2.23015
    site 6:
        -3.40142   -0.67245    0.27939
        -0.41163   -1.66285   -0.68867
         0.32771   -0.54756   -1.87430
    site 7:
        -2.50958    0.83305    0.51852
         0.72779   -2.18369    0.24932
         0.64941    0.19582   -2.09057
    site 8:
        -1.70614   -0.62567   -0.72600
        -0.57494   -3.29597   -0.40822
        -0.54144   -0.41371   -1.70851
    site 9:
        -1.84652   -0.65644   -0.89149
        -0.45000   -2.98666   -0.39676
        -0.65494   -0.39061   -2.04139
    site 10:
        -2.46855    0.74515    0.27661
         0.79035   -2.78443    0.78194
         0.22193    0.56323   -1.67011
    site 11:
        -3.11125   -0.45650    0.50064
        -0.18851   -1.53140   -0.57334
         0.59112   -0.37405   -2.01584
    site 12:
        -2.89811    0.22719    1.35358
         0.35612   -1.48145   -0.14958
         1.19796   -0.37113   -2.37180
    site 13:
        -1.61881    0.95297   -0.70256
         0.84635   -2.46248    0.96058
        -0.71597    1.16942   -1.98353
    site 14:
        -2.27217   -0.39013   -0.88305
        -0.62050   -2.34547   -1.18109
        -0.85224   -0.86709   -2.48507
    site 15:
        -2.26435   -0.51680   -0.92449
        -0.69231   -2.56703   -1.26528
        -0.91531   -0.93750   -2.44960
    site 16:
        -1.56194    0.78976   -0.78786
         0.60646   -2.46309    1.09741
        -0.53481    1.14393   -2.07983
    site 17:
        -3.04714    0.28997    1.41795
         0.32108   -1.36983   -0.18536
         1.35818   -0.44768   -2.33840
    site 18:
        -1.51002   -0.14829   -0.95464
        -0.28711   -1.03872   -0.31676
        -0.85220   -0.28626   -2.16671
    site 19:
        -1.21059    0.72758   -0.56473
         0.86560   -2.74081    1.61444
        -0.65575    1.19504   -2.12912
    site 20:
        -1.34483    0.30416   -0.07678
         0.30861   -2.51456    1.69546
        -0.22143    1.34231   -2.47005
    site 21:
        -1.62053   -0.41802   -0.95045
        -0.67900   -1.81668   -0.97720
        -0.96011   -0.68986   -2.82009
    site 22:
        -2.42998    0.32877    1.40332
        -0.09213   -1.38576   -0.27153
         0.98255   -0.23234   -3.15936
    site 23:
        -2.80939    0.16429    1.62180
        -0.04606   -1.03185   -0.17085
         1.30046   -0.25300   -2.60618
    site 24:
        -2.47769   -0.42925   -0.02443
        -0.40136   -2.75476   -0.01803
         0.06376   -0.02321   -1.11612
    site 25:
        -3.31926   -0.05862    0.04214
         0.02550   -1.77513   -0.03719
         0.10048    0.00153   -1.10693
    site 26:
         3.20441    0.23448    0.86644
         0.85010    4.66486   -0.33286
         0.05896   -0.06437    4.23066
    site 27:
         3.77593   -0.73133   -0.10974
        -0.26431    3.27409    0.14181
         0.24987   -0.16572    4.95959
    site 28:
         4.21188    0.36016   -0.40310
        -0.35285    3.44604    0.02416
        -0.10248   -0.20646    4.31884
    site 29:
         4.21843    0.29704   -0.45370
        -0.39830    3.34213    0.04044
        -0.01870   -0.08010    4.27008
    site 30:
         2.76024   -0.42956    0.15618
        -0.29771    2.28022    0.11432
         0.19654   -0.31473    3.35568
    site 31:
         1.65637    0.48027   -0.54713
         0.43366    2.56623   -0.37142
        -0.47174   -0.01769    2.95060
    site 32:
         6.64139   -0.59404    0.49049
        -0.11473    5.55315    0.00408
         0.33387   -0.10028    5.51681
    site 33:
         6.57486   -0.26321    1.10323
         0.03991    6.05534   -0.17849
         0.37903   -0.02957    5.43714
    site 34:
         5.72893   -0.10335   -0.06846
         0.18832    6.55383    0.75023
        -0.18136    0.61697    5.12186
    site 35:
         6.16577    0.72492   -0.42479
        -0.11445    5.00389   -0.94029
        -0.44421   -0.30080    4.96887
    site 36:
         6.27055    0.64648   -0.79218
         0.73755    5.68577   -0.03310
        -0.58274   -0.06403    5.09205
    site 37:
         5.44203    0.68027   -0.29798
         0.47697    6.72181    0.30344
        -0.00193    0.22686    5.32651
  Z* charge neutrality: 2.712e-6 e pre-enforcement
```

Its mean ε∞ is 3.9148, and its Born charges differ from the first run's by at most 0.150 e.

The mean of ε∞ is 4.15 ± 0.02. Worked out again, it changes by 0.020 with ε∞ raised by the program's estimate of its error. With the field's response in HSE06 instead it is 3.91, which the error bar leaves out.

The mean static permittivity is 14.38 ± 0.12. Worked out again, it changes by 0.029 with every frequency raised by 0.10%, as the tests moved the first frozen mode, with its noise added in quadrature; by 0.109 with the Born charges raised by the program's estimate of their error; by 0.020 with ε∞ raised by the program's estimate of its error. In quadrature those give 0.114. With the field's response in HSE06 instead it is 14.19, which the error bar leaves out.

The error bars are numerical, and rounded up. They leave out the functional's own error, which is usually the larger, and all effects of temperature.

```
Our DFT code, r²SCAN, ε∞ and the Born charges: 38 atoms (P1 at rest), 3×3×2 k-points, 500 eV, 4 s on one NVIDIA H100 GPU
Our DFT code, HSE06, ε∞ and the Born charges: 38 atoms (P1 at rest), 3×3×2 k-points, 500 eV, 76 s on one NVIDIA H100 GPU
```

## Limits

The static value is harmonic, at 0 K and fixed cell shape, and leaves out any conduction by ions or electrons.
